# Powder patterns and thermal motion: Sm4Au3Br11, polymorph S6

DFT here is VASP in r²SCAN+rVV10.

The nominal charges in Sm4Au3Br11 are Sm +2, Au +1 and Br -1.

The phonons here are calculated in the learned interatomic potential that was used for the structure search.

A powder pattern is how a laboratory would recognise the phase. The lines' places follow from the cell by Bragg's law, λ = 2d sin θ, and their strengths from the structure factor F = Σ f·exp(−2π² g·U·g)·exp(2πi g·r), summed over the atoms. Here g is the reciprocal vector of length 1/d, r an atom's place, U its tensor of mean square displacements, and f its scattering strength. For X-rays f starts at the atomic number and falls with sin θ/λ, and for neutrons it's a fixed length, which doesn't grow with the atomic number. Both come from standard tables for neutral, natural atoms. The wavelength is set to λ = 1.5406 Å (copper Kα₁) throughout.

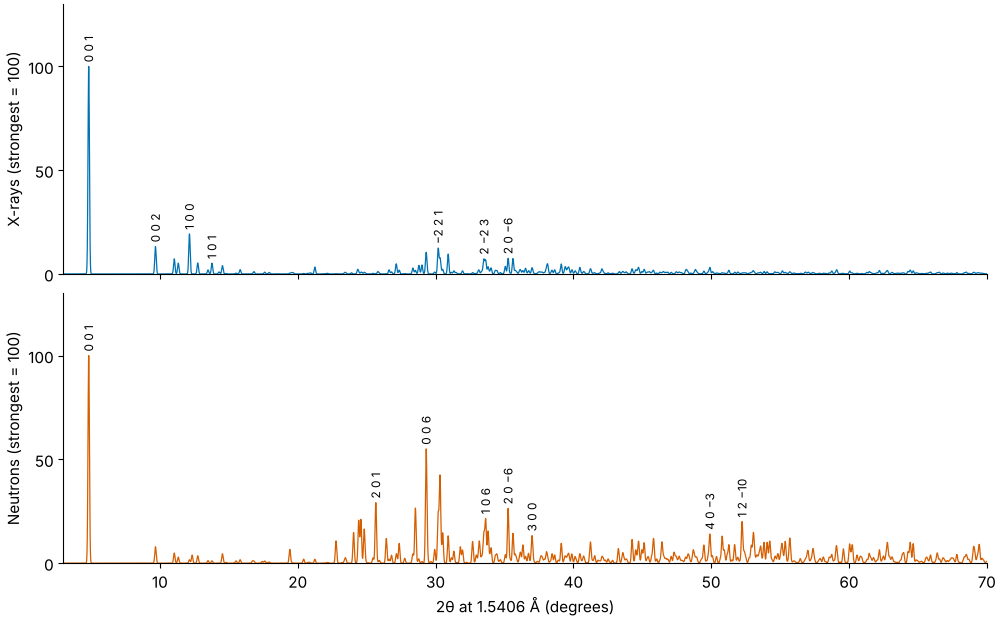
The calculated powder pattern of S6, for X-rays (top) and neutrons (bottom). Lines are given a full width of 0.12°, and some strong peaks are labelled, in the conventional cell of S6, by the reflection that adds the most at their top.

## Polymorph S6

DFT's static cell, in P-1, has a = 7.445, b = 8.197 and c = 18.500 Å, with α = 97.8°, β = 97.7° and γ = 99.6°. The thermal strain comes from the learned potential's phonons in twelve strained cells. To first order it is the elastic compliance times Σ E·γ/V, where E is a mode's energy with its zero-point part, γ its Grüneisen tensor and V the volume. At 300 K that gives 0.52%, 0.36% and 0.88% along a, b and c. The cell then has a = 7.484, b = 8.227 and c = 18.663 Å, with α = 97.6°, β = 97.6° and γ = 99.7°, which is 1.8% larger in volume. The fractional coordinates are left as DFT's.

### Thermal motion

An atom of mass m has U = Σ E·e·e*/(m·ω²), averaged over the mesh's wave vectors and summed over the branches, where E is a mode's energy with its zero-point part and e the atom's part of its eigenvector. These come from the learned potential's harmonic phonons, on a mesh of 10×10×4. A finite mesh misses a little of the longest waves' motion. At 300 K the distinct sites have the following, in Å², with B = 8π²U for the mean.

| Element and Wyckoff letter | x | y | z | Least U | Middle | Greatest | Mean U | B |
| --- | --- | --- | --- | --- | --- | --- | --- | --- |
| Br i | 0.6981 | 0.6499 | 0.9914 | 0.0121 | 0.0177 | 0.0240 | 0.0179 | 1.41 |
| Br i | 0.7057 | 0.1536 | 0.9875 | 0.0125 | 0.0177 | 0.0233 | 0.0178 | 1.41 |
| Br i | 0.7351 | 0.0309 | 0.4843 | 0.0158 | 0.0168 | 0.0196 | 0.0174 | 1.38 |
| Br i | 0.9264 | 0.3231 | 0.6745 | 0.0115 | 0.0172 | 0.0185 | 0.0157 | 1.24 |
| Br i | 0.0883 | 0.1668 | 0.3505 | 0.0154 | 0.0177 | 0.0229 | 0.0187 | 1.47 |
| Br i | 0.6221 | 0.2512 | 0.3188 | 0.0141 | 0.0168 | 0.0198 | 0.0169 | 1.34 |
| Br i | 0.3942 | 0.2662 | 0.6898 | 0.0134 | 0.0158 | 0.0191 | 0.0161 | 1.27 |
| Br i | 0.7320 | 0.0896 | 0.8017 | 0.0123 | 0.0164 | 0.0204 | 0.0164 | 1.29 |
| Br i | 0.7577 | 0.9670 | 0.1602 | 0.0168 | 0.0182 | 0.0206 | 0.0185 | 1.46 |
| Br i | 0.2495 | 0.3875 | 0.1891 | 0.0119 | 0.0170 | 0.0215 | 0.0168 | 1.32 |
| Br i | 0.2464 | 0.5398 | 0.8390 | 0.0165 | 0.0173 | 0.0208 | 0.0182 | 1.44 |
| Sm i | 0.5185 | 0.8419 | 0.8852 | 0.0105 | 0.0126 | 0.0219 | 0.0150 | 1.18 |
| Sm i | 0.4801 | 0.6609 | 0.1237 | 0.0105 | 0.0128 | 0.0218 | 0.0150 | 1.19 |
| Sm i | 0.6156 | 0.0253 | 0.6349 | 0.0110 | 0.0143 | 0.0178 | 0.0144 | 1.14 |
| Sm i | 0.6451 | 0.5361 | 0.6491 | 0.0104 | 0.0117 | 0.0218 | 0.0146 | 1.15 |
| Au i | 0.6820 | 0.6890 | 0.4921 | 0.0128 | 0.0158 | 0.0221 | 0.0169 | 1.33 |
| Au i | 0.6746 | 0.3639 | 0.4837 | 0.0128 | 0.0142 | 0.0183 | 0.0151 | 1.19 |
| Au i | 0.0241 | 0.4347 | 0.5606 | 0.0113 | 0.0200 | 0.0247 | 0.0187 | 1.47 |

| T (K) | Mean U of Br | Mean U of Sm | Mean U of Au |
| --- | --- | --- | --- |
| 0 | 0.0023 | 0.0015 | 0.0015 |
| 100 | 0.0062 | 0.0051 | 0.0058 |
| 200 | 0.0117 | 0.0099 | 0.0113 |
| 300 | 0.0173 | 0.0148 | 0.0169 |
| 400 | 0.0230 | 0.0196 | 0.0225 |
| 600 | 0.0344 | 0.0294 | 0.0337 |
| 900 | 0.0515 | 0.0440 | 0.0505 |

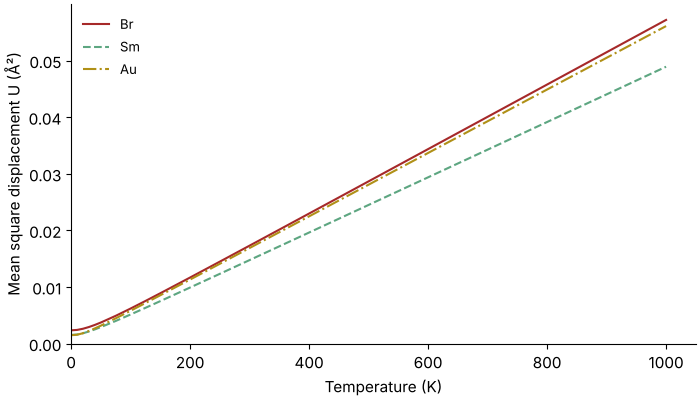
The harmonic mean square displacement along one direction in S6, averaged over directions and over each element's atoms. What remains at 0 K is zero-point motion.

### The strongest X-ray line, worked through

For 0 0 1, d = 18.2634 Å, so 2θ = 4.83° and sin θ/λ = 0.0274 per Å. Each element's sum is over its atoms in the calculated cell of 36, and holds their phases and thermal factors.

| Element | f (electrons) | Sum, real part | Imaginary part |
| --- | --- | --- | --- |
| Br | 34.78 | 1.845 | 0.000 |
| Sm | 61.52 | 0.418 | 0.000 |
| Au | 78.65 | −5.838 | 0.000 |

Adding f times each sum gives |F| = 369.2 electrons. The line's strength is |F|² times the number of equivalent reflections, 2, times the Lorentz and polarisation factor (1 + cos²2θ)/(sin²θ·cos θ) = 1121.3. Neutrons have the same form without the factor 1 + cos²2θ.

### Lines

From 2θ = 3.1° to 70°, 305 distinct reflections reach 1% of the strongest for X-rays or for neutrons. These are the 150 strongest. Reflections that overlap are listed apart.

| h k l | d (Å) | 2θ (°) | Equivalents | X-ray F (electrons) | X-ray strength (strongest = 100) | Neutron F (fm) | Neutron strength (strongest = 100) |
| --- | --- | --- | --- | --- | --- | --- | --- |
| 0 0 1 | 18.2634 | 4.83 | 2 | 369.2 | 100.0 | 31.7 | 100.0 |
| 0 0 2 | 9.1317 | 9.68 | 2 | 269.9 | 13.3 | 17.8 | 7.9 |
| 0 1 0 | 8.0064 | 11.04 | 2 | 228.7 | 7.3 | 15.9 | 4.9 |
| 0 1 −1 | 7.8015 | 11.33 | 2 | 198.2 | 5.2 | 12.7 | 2.9 |
| 1 0 0 | 7.2826 | 12.14 | 2 | 409.6 | 19.3 | 10.1 | 1.6 |
| 1 0 −1 | 7.1681 | 12.34 | 2 | 20.2 | 0.0 | 15.9 | 3.9 |
| 0 1 1 | 6.9395 | 12.75 | 2 | 225.1 | 5.3 | 15.7 | 3.6 |
| 1 0 1 | 6.4225 | 13.78 | 2 | 241.6 | 5.2 | 9.5 | 1.1 |
| 0 0 3 | 6.0878 | 14.54 | 2 | 223.9 | 4.0 | 20.2 | 4.5 |
| 0 0 4 | 4.5659 | 19.43 | 2 | 93.8 | 0.4 | 32.4 | 6.6 |
| 1 0 −4 | 4.1790 | 21.24 | 2 | 300.8 | 3.3 | 18.8 | 1.9 |
| 0 2 −2 | 3.9008 | 22.78 | 2 | 61.5 | 0.1 | 48.1 | 10.7 |
| −1 2 1 | 3.6967 | 24.05 | 2 | 2.1 | 0.0 | 59.4 | 14.7 |
| 2 0 0 | 3.6413 | 24.43 | 2 | 162.0 | 0.7 | 70.9 | 20.4 |
| 0 2 −3 | 3.6185 | 24.58 | 2 | 131.2 | 0.5 | 60.5 | 14.6 |
| 1 0 4 | 3.6182 | 24.58 | 2 | 26.7 | 0.0 | 38.3 | 5.9 |
| 2 0 −2 | 3.5840 | 24.82 | 2 | 161.3 | 0.7 | 62.6 | 15.4 |
| 0 2 2 | 3.4697 | 25.65 | 2 | 33.3 | 0.0 | 59.2 | 12.9 |
| 2 0 1 | 3.4669 | 25.67 | 2 | 52.2 | 0.1 | 67.6 | 16.8 |
| 2 0 −3 | 3.3699 | 26.43 | 2 | 70.0 | 0.1 | 58.5 | 11.9 |
| 1 2 −1 | 3.3232 | 26.81 | 2 | 212.4 | 1.0 | 33.6 | 3.8 |
| 1 2 −2 | 3.2824 | 27.15 | 2 | 457.5 | 4.6 | 27.2 | 2.4 |
| 1 2 0 | 3.2569 | 27.36 | 2 | 293.8 | 1.9 | 54.0 | 9.5 |
| −1 2 3 | 3.1458 | 28.35 | 2 | 316.5 | 2.0 | 34.7 | 3.7 |
| 0 2 3 | 3.1252 | 28.54 | 2 | 294.8 | 1.7 | 93.4 | 26.3 |
| 2 0 −4 | 3.0969 | 28.80 | 2 | 392.2 | 3.0 | 9.0 | 0.2 |
| 1 0 5 | 3.0750 | 29.01 | 2 | 476.5 | 4.3 | 16.5 | 0.8 |
| 0 0 6 | 3.0439 | 29.32 | 2 | 732.1 | 10.0 | 134.5 | 51.7 |
| 1 −2 4 | 3.0370 | 29.39 | 2 | 240.5 | 1.1 | 52.2 | 7.8 |
| 1 0 −6 | 2.9822 | 29.94 | 2 | 225.4 | 0.9 | 49.0 | 6.6 |
| −2 2 1 | 2.9575 | 30.19 | 2 | 826.1 | 11.9 | 88.8 | 21.3 |
| 2 −2 1 | 2.9461 | 30.31 | 2 | 485.2 | 4.1 | 90.3 | 21.9 |
| 1 2 −4 | 2.9445 | 30.33 | 2 | 341.3 | 2.0 | 79.5 | 17.0 |
| 0 2 −5 | 2.9403 | 30.38 | 2 | 343.6 | 2.0 | 37.8 | 3.8 |
| 2 0 3 | 2.9267 | 30.52 | 2 | 358.6 | 2.2 | 74.0 | 14.5 |
| 1 2 2 | 2.8901 | 30.92 | 2 | 759.4 | 9.6 | 71.3 | 13.2 |
| 1 1 −6 | 2.8683 | 31.16 | 2 | 218.9 | 0.8 | 31.8 | 2.6 |
| −2 2 2 | 2.8528 | 31.33 | 2 | 306.6 | 1.5 | 47.8 | 5.8 |
| 2 0 −5 | 2.8120 | 31.80 | 2 | 59.7 | 0.1 | 56.6 | 7.9 |
| 0 2 4 | 2.7983 | 31.96 | 2 | 311.9 | 1.5 | 50.8 | 6.3 |
| 1 −2 5 | 2.7373 | 32.69 | 2 | 210.6 | 0.7 | 66.8 | 10.4 |
| 1 2 −5 | 2.7157 | 32.96 | 2 | 111.7 | 0.2 | 40.9 | 3.8 |
| −2 2 3 | 2.6976 | 33.18 | 2 | 82.1 | 0.1 | 61.0 | 8.4 |
| 1 −3 1 | 2.6860 | 33.33 | 2 | 253.9 | 0.9 | 34.1 | 2.6 |
| 1 −3 0 | 2.6753 | 33.47 | 2 | 281.6 | 1.1 | 37.3 | 3.1 |
| 2 −2 3 | 2.6717 | 33.51 | 2 | 611.7 | 5.2 | 62.5 | 8.7 |
| 0 3 0 | 2.6688 | 33.55 | 2 | 286.1 | 1.1 | 42.0 | 3.9 |
| 1 0 6 | 2.6619 | 33.64 | 2 | 668.4 | 6.2 | 95.3 | 20.1 |
| 2 0 4 | 2.6490 | 33.81 | 2 | 499.7 | 3.4 | 83.4 | 15.2 |
| 1 −3 2 | 2.6399 | 33.93 | 2 | 236.9 | 0.8 | 34.3 | 2.6 |
| 0 2 −6 | 2.6324 | 34.03 | 2 | 428.8 | 2.5 | 55.1 | 6.6 |
| −1 3 1 | 2.6097 | 34.34 | 2 | 307.7 | 1.3 | 36.5 | 2.8 |
| 0 3 −3 | 2.6005 | 34.46 | 2 | 337.2 | 1.5 | 41.6 | 3.7 |
| −1 2 5 | 2.5573 | 35.06 | 2 | 536.4 | 3.6 | 44.7 | 4.1 |
| 2 0 −6 | 2.5428 | 35.27 | 2 | 751.8 | 7.0 | 110.0 | 24.5 |
| 2 2 −2 | 2.5188 | 35.62 | 2 | 760.3 | 7.1 | 82.3 | 13.5 |
| 0 2 5 | 2.5076 | 35.78 | 2 | 365.1 | 1.6 | 45.6 | 4.1 |
| 0 3 −4 | 2.4818 | 36.16 | 2 | 356.3 | 1.5 | 48.3 | 4.5 |
| 2 2 0 | 2.4704 | 36.34 | 2 | 243.5 | 0.7 | 61.4 | 7.2 |
| 3 0 −2 | 2.4445 | 36.74 | 2 | 289.4 | 1.0 | 45.0 | 3.8 |
| 3 0 0 | 2.4275 | 37.00 | 2 | 485.2 | 2.6 | 80.2 | 11.9 |
| 1 3 −3 | 2.3630 | 38.05 | 2 | 235.4 | 0.6 | 38.5 | 2.6 |
| 3 0 1 | 2.3579 | 38.14 | 2 | 636.7 | 4.3 | 34.1 | 2.0 |
| 0 3 −5 | 2.3387 | 38.46 | 2 | 317.6 | 1.0 | 48.6 | 4.1 |
| −2 2 5 | 2.3281 | 38.64 | 2 | 442.4 | 2.0 | 47.9 | 3.9 |
| 2 0 −7 | 2.3011 | 39.12 | 2 | 516.9 | 2.7 | 51.8 | 4.5 |
| 3 0 −4 | 2.3004 | 39.13 | 2 | 447.8 | 2.0 | 52.2 | 4.6 |
| 1 2 −7 | 2.2698 | 39.68 | 2 | 476.4 | 2.2 | 42.6 | 3.0 |
| 3 0 2 | 2.2586 | 39.88 | 2 | 347.3 | 1.1 | 48.5 | 3.8 |
| 1 −2 7 | 2.2276 | 40.46 | 2 | 543.7 | 2.7 | 49.6 | 3.9 |
| −1 3 4 | 2.2133 | 40.73 | 2 | 292.7 | 0.8 | 40.7 | 2.6 |
| 3 0 −5 | 2.1885 | 41.22 | 2 | 290.7 | 0.7 | 50.6 | 3.9 |
| 1 3 −5 | 2.1860 | 41.27 | 2 | 297.0 | 0.8 | 41.7 | 2.7 |
| 2 0 6 | 2.1717 | 41.55 | 2 | 228.2 | 0.5 | 48.7 | 3.6 |
| 2 0 −8 | 2.0895 | 43.27 | 2 | 164.1 | 0.2 | 68.9 | 6.7 |
| 1 2 −8 | 2.0746 | 43.59 | 2 | 345.4 | 0.9 | 55.1 | 4.2 |
| 1 −4 1 | 2.0450 | 44.26 | 2 | 558.7 | 2.4 | 87.5 | 10.3 |
| 1 −4 2 | 2.0335 | 44.52 | 2 | 472.1 | 1.7 | 66.5 | 5.9 |
| 0 4 −1 | 2.0248 | 44.72 | 2 | 514.8 | 1.9 | 70.0 | 6.5 |
| 3 0 4 | 2.0148 | 44.96 | 2 | 293.1 | 0.6 | 51.5 | 3.5 |
| 2 3 −1 | 2.0137 | 44.98 | 2 | 271.4 | 0.5 | 45.8 | 2.8 |
| 2 2 4 | 2.0068 | 45.14 | 2 | 484.4 | 1.7 | 74.3 | 7.2 |
| 3 −3 0 | 1.9941 | 45.45 | 2 | 271.6 | 0.5 | 44.9 | 2.6 |
| 2 3 0 | 1.9807 | 45.77 | 2 | 308.9 | 0.7 | 50.9 | 3.3 |
| 3 −3 1 | 1.9797 | 45.80 | 2 | 303.7 | 0.6 | 45.0 | 2.6 |
| −2 2 7 | 1.9781 | 45.84 | 2 | 324.6 | 0.7 | 74.7 | 7.1 |
| 2 −2 7 | 1.9544 | 46.42 | 2 | 157.6 | 0.2 | 83.2 | 8.6 |
| 3 2 0 | 1.9204 | 47.30 | 2 | 76.6 | 0.0 | 62.6 | 4.7 |
| 3 −2 5 | 1.8826 | 48.31 | 2 | 396.5 | 1.0 | 53.6 | 3.3 |
| 1 4 −1 | 1.8685 | 48.69 | 2 | 80.7 | 0.0 | 65.3 | 4.9 |
| 0 3 6 | 1.8655 | 48.78 | 2 | 286.8 | 0.5 | 50.1 | 2.9 |
| −2 3 6 | 1.8411 | 49.47 | 2 | 302.6 | 0.5 | 52.7 | 3.1 |
| 4 0 −1 | 1.8408 | 49.47 | 2 | 336.1 | 0.7 | 60.2 | 4.0 |
| 1 −3 8 | 1.8297 | 49.79 | 2 | 340.6 | 0.7 | 51.2 | 2.9 |
| 4 0 −3 | 1.8258 | 49.91 | 2 | 665.1 | 2.5 | 96.2 | 10.2 |
| 2 −4 4 | 1.8097 | 50.38 | 2 | 257.0 | 0.4 | 50.5 | 2.8 |
| 3 2 −6 | 1.7959 | 50.80 | 2 | 192.5 | 0.2 | 105.6 | 11.9 |
| 4 0 −4 | 1.7920 | 50.92 | 2 | 224.9 | 0.3 | 49.1 | 2.6 |
| 4 −2 0 | 1.7903 | 50.97 | 2 | 21.1 | 0.0 | 57.5 | 3.5 |
| 1 4 −5 | 1.7842 | 51.16 | 2 | 18.3 | 0.0 | 60.9 | 3.9 |
| −1 4 4 | 1.7803 | 51.27 | 2 | 340.6 | 0.6 | 55.7 | 3.3 |
| 2 3 3 | 1.7797 | 51.29 | 2 | 454.3 | 1.1 | 70.1 | 5.2 |
| 4 −2 1 | 1.7672 | 51.68 | 2 | 174.3 | 0.2 | 70.1 | 5.1 |
| 3 0 6 | 1.7660 | 51.72 | 2 | 368.3 | 0.7 | 65.5 | 4.4 |
| 2 2 6 | 1.7501 | 52.23 | 2 | 107.7 | 0.1 | 96.3 | 9.4 |
| 1 2 −10 | 1.7492 | 52.25 | 2 | 187.8 | 0.2 | 99.5 | 10.1 |
| −1 2 9 | 1.7445 | 52.41 | 2 | 5.1 | 0.0 | 54.6 | 3.0 |
| 4 −2 2 | 1.7292 | 52.91 | 2 | 241.1 | 0.3 | 86.7 | 7.5 |
| −2 3 7 | 1.7259 | 53.02 | 2 | 348.0 | 0.6 | 52.4 | 2.7 |
| 1 4 −6 | 1.7250 | 53.04 | 2 | 312.0 | 0.5 | 59.5 | 3.5 |
| −2 4 4 | 1.7240 | 53.08 | 2 | 369.1 | 0.7 | 98.0 | 9.5 |
| −4 2 4 | 1.7174 | 53.30 | 2 | 80.9 | 0.0 | 59.6 | 3.5 |
| 1 0 10 | 1.7086 | 53.60 | 2 | 388.4 | 0.7 | 85.2 | 7.1 |
| 1 −4 7 | 1.7017 | 53.83 | 2 | 303.8 | 0.4 | 83.1 | 6.7 |
| 1 −3 9 | 1.7012 | 53.85 | 2 | 384.7 | 0.7 | 56.6 | 3.1 |
| 2 3 4 | 1.6952 | 54.05 | 2 | 365.8 | 0.6 | 53.5 | 2.8 |
| 3 0 −9 | 1.6952 | 54.05 | 2 | 270.1 | 0.3 | 76.2 | 5.6 |
| 3 −4 2 | 1.6899 | 54.23 | 2 | 121.1 | 0.1 | 81.1 | 6.3 |
| −2 2 9 | 1.6888 | 54.27 | 2 | 29.4 | 0.0 | 72.4 | 5.0 |
| 4 0 3 | 1.6728 | 54.84 | 2 | 314.7 | 0.5 | 64.9 | 4.0 |
| 3 −2 7 | 1.6672 | 55.04 | 2 | 64.3 | 0.0 | 58.3 | 3.2 |
| −4 2 5 | 1.6648 | 55.12 | 2 | 198.0 | 0.2 | 79.9 | 6.0 |
| 2 0 9 | 1.6637 | 55.16 | 2 | 514.7 | 1.2 | 60.1 | 3.4 |
| 1 4 −7 | 1.6576 | 55.38 | 2 | 270.9 | 0.3 | 90.7 | 7.6 |
| 0 4 5 | 1.6487 | 55.71 | 2 | 428.2 | 0.8 | 106.8 | 10.5 |
| 1 −4 8 | 1.6137 | 57.03 | 2 | 304.9 | 0.4 | 74.4 | 4.9 |
| −4 2 6 | 1.6042 | 57.39 | 2 | 321.7 | 0.4 | 81.5 | 5.8 |
| 0 2 10 | 1.5703 | 58.75 | 2 | 590.9 | 1.4 | 60.0 | 3.0 |
| 1 −2 11 | 1.5625 | 59.07 | 2 | 530.8 | 1.1 | 78.6 | 5.2 |
| −3 2 9 | 1.5611 | 59.13 | 2 | 551.8 | 1.2 | 57.9 | 2.8 |
| 4 2 0 | 1.5501 | 59.59 | 2 | 217.8 | 0.2 | 79.8 | 5.3 |
| 1 0 −12 | 1.5396 | 60.04 | 2 | 593.1 | 1.3 | 93.6 | 7.2 |
| 4 0 5 | 1.5349 | 60.24 | 2 | 259.4 | 0.3 | 88.8 | 6.4 |
| 1 −4 9 | 1.5273 | 60.58 | 2 | 218.7 | 0.2 | 59.2 | 2.8 |
| 0 0 12 | 1.5220 | 60.81 | 2 | 95.1 | 0.0 | 58.3 | 2.7 |
| 3 −4 6 | 1.5074 | 61.46 | 2 | 550.6 | 1.1 | 74.4 | 4.4 |
| 2 0 −12 | 1.4911 | 62.21 | 2 | 674.9 | 1.6 | 87.9 | 6.0 |
| 3 0 −11 | 1.4848 | 62.50 | 2 | 44.8 | 0.0 | 57.8 | 2.6 |
| 3 2 −10 | 1.4810 | 62.68 | 2 | 515.7 | 0.9 | 67.7 | 3.5 |
| −4 4 2 | 1.4788 | 62.79 | 2 | 617.8 | 1.3 | 100.1 | 7.7 |
| 5 0 −2 | 1.4753 | 62.95 | 2 | 89.5 | 0.0 | 59.0 | 2.7 |
| 0 2 11 | 1.4542 | 63.97 | 2 | 354.8 | 0.4 | 74.4 | 4.1 |
| 2 4 4 | 1.4451 | 64.42 | 2 | 527.3 | 0.9 | 62.6 | 2.9 |
| 1 0 12 | 1.4445 | 64.45 | 2 | 341.2 | 0.4 | 90.7 | 6.1 |
| 3 4 −4 | 1.4403 | 64.66 | 2 | 664.0 | 1.4 | 110.6 | 9.0 |
| 0 3 10 | 1.4069 | 66.40 | 2 | 328.0 | 0.3 | 70.5 | 3.5 |
| −3 2 11 | 1.3807 | 67.82 | 2 | 386.7 | 0.4 | 69.7 | 3.3 |
| 3 4 2 | 1.3594 | 69.03 | 2 | 291.6 | 0.2 | 66.9 | 3.0 |
| 3 0 10 | 1.3593 | 69.04 | 2 | 157.4 | 0.1 | 67.0 | 3.0 |
| 1 −6 4 | 1.3522 | 69.45 | 2 | 185.5 | 0.1 | 102.5 | 7.0 |

## Limits

As a test, six supercells were drawn from the harmonic phonons' own distribution of displacements, with zero-point motion. This is the rms force that the harmonic constants miss in them, as a share of the whole, at the first of 100, 300 and 600 K where it passes 40%. The test's supercell is smaller than the phonons', and has harmonic constants of its own. A large share need not shift an element's mean frequency much.

| T (K) | All atoms of S6 | Br | Sm | Au |
| --- | --- | --- | --- | --- |
| 600 | 40% | 37% | 39% | 46% |

Texture, absorption, anomalous scattering and diffuse scattering are left out. The neutron pattern is the nuclei's alone, with no magnetic lines. Neutrons are strongly absorbed by natural Sm, and that absorption is left out. In S6 40% of the rms force at 600 K isn't harmonic, so its values at that temperature and above are rough. No separate long-range electric term is added to the phonons, so the splitting of longitudinal from transverse optical modes is missing at Γ and rough near it.


DFT did not finish relaxing S6, so its peaks' angles, and their shifts in the learned potential's cell, are for a cell that isn't
  at DFT's minimum.